# Raman spectra of a single crystal: Na2Li2TiSiF12, polymorph S40

The nominal charges in Na2Li2TiSiF12 are Na +1, Li +1, Ti +4, Si +4 and F -1.

The modes are from r²SCAN+rVV10, and the response to a field from r²SCAN, in our DFT code.

A single crystal shows a mode's Raman tensor entry by entry. With the laser polarised along i and the analyser along j, a line's area goes as the square of the entry ij, summed over a degenerate mode's partners, times (ν₀ − ν)⁴ (n + 1)/ν, as in a powder. So turning the crystal sorts the lines by symmetry. The tensors are those calculated for the Raman spectrum, in the Cartesian axes of the relaxed cell, and are printed in its log.

The largest area is that of the mode at 633 cm⁻¹ (A′) in the geometry zz, where the squared entry is 1.5182 Å⁴/amu. With that as 100, at 532 nm and 300 K, the areas are:

| cm⁻¹ | Symmetry | xx | yy | zz | yz | xz | xy |
| --- | --- | --- | --- | --- | --- | --- | --- |
| 83.2 | A″ | 0.0 | 0.0 | 0.0 | 0.8 | 0.0 | 0.1 |
| 85.9 | A′ | 0.2 | 0.0 | 0.5 | 0.0 | 0.0 | 0.0 |
| 86.1 | A″ | 0.0 | 0.0 | 0.0 | 0.0 | 0.0 | 3.2 |
| 96.9 | A′ | 1.7 | 1.0 | 0.0 | 0.0 | 0.0 | 0.0 |
| 100.2 | A′ | 1.2 | 4.1 | 0.4 | 0.0 | 0.8 | 0.0 |
| 101.9 | A″ | 0.0 | 0.0 | 0.0 | 0.3 | 0.0 | 0.9 |
| 117.1 | A′ | 0.0 | 3.9 | 2.5 | 0.0 | 0.5 | 0.0 |
| 122.1 | A′ | 1.9 | 3.1 | 0.5 | 0.0 | 0.3 | 0.0 |
| 123.9 | A″ | 0.0 | 0.0 | 0.0 | 0.0 | 0.0 | 1.8 |
| 126.6 | A″ | 0.0 | 0.0 | 0.0 | 0.0 | 0.0 | 0.4 |
| 130.9 | A″ | 0.0 | 0.0 | 0.0 | 0.1 | 0.0 | 0.3 |
| 133.0 | A′ | 0.5 | 3.7 | 0.1 | 0.0 | 0.1 | 0.0 |
| 136.0 | A′ | 2.4 | 0.2 | 0.3 | 0.0 | 0.1 | 0.0 |
| 137.1 | A″ | 0.0 | 0.0 | 0.0 | 0.2 | 0.0 | 3.4 |
| 143.0 | A′ | 0.1 | 0.3 | 0.2 | 0.0 | 0.0 | 0.0 |
| 144.7 | A″ | 0.0 | 0.0 | 0.0 | 0.1 | 0.0 | 2.2 |
| 147.1 | A′ | 0.0 | 0.2 | 0.0 | 0.0 | 0.0 | 0.0 |
| 152.9 | A′ | 1.8 | 0.0 | 0.0 | 0.0 | 0.0 | 0.0 |
| 153.5 | A″ | 0.0 | 0.0 | 0.0 | 0.7 | 0.0 | 0.2 |
| 156.8 | A′ | 1.5 | 1.0 | 1.3 | 0.0 | 1.2 | 0.0 |
| 157.1 | A″ | 0.0 | 0.0 | 0.0 | 0.2 | 0.0 | 0.6 |
| 160.3 | A″ | 0.0 | 0.0 | 0.0 | 0.0 | 0.0 | 0.8 |
| 166.6 | A″ | 0.0 | 0.0 | 0.0 | 0.8 | 0.0 | 0.0 |
| 170.0 | A″ | 0.0 | 0.0 | 0.0 | 0.3 | 0.0 | 0.8 |
| 175.0 | A′ | 0.0 | 1.4 | 0.0 | 0.0 | 0.0 | 0.0 |
| 178.6 | A″ | 0.0 | 0.0 | 0.0 | 0.8 | 0.0 | 0.4 |
| 178.8 | A′ | 0.7 | 1.5 | 0.1 | 0.0 | 0.2 | 0.0 |
| 183.9 | A″ | 0.0 | 0.0 | 0.0 | 1.4 | 0.0 | 0.6 |
| 186.6 | A′ | 5.1 | 0.8 | 1.0 | 0.0 | 0.9 | 0.0 |
| 194.5 | A″ | 0.0 | 0.0 | 0.0 | 0.2 | 0.0 | 3.5 |
| 198.9 | A″ | 0.0 | 0.0 | 0.0 | 0.0 | 0.0 | 0.0 |
| 201.7 | A′ | 1.5 | 0.6 | 0.8 | 0.0 | 0.5 | 0.0 |
| 203.6 | A″ | 0.0 | 0.0 | 0.0 | 0.9 | 0.0 | 0.0 |
| 206.0 | A′ | 9.1 | 2.4 | 2.8 | 0.0 | 0.7 | 0.0 |
| 211.0 | A″ | 0.0 | 0.0 | 0.0 | 0.1 | 0.0 | 0.0 |
| 211.5 | A′ | 0.1 | 0.3 | 0.5 | 0.0 | 0.2 | 0.0 |
| 220.7 | A″ | 0.0 | 0.0 | 0.0 | 0.0 | 0.0 | 1.1 |
| 221.7 | A′ | 0.7 | 1.8 | 0.0 | 0.0 | 0.1 | 0.0 |
| 233.9 | A′ | 8.0 | 7.3 | 0.2 | 0.0 | 0.1 | 0.0 |
| 247.0 | A″ | 0.0 | 0.0 | 0.0 | 0.4 | 0.0 | 0.6 |
| 253.2 | A′ | 0.1 | 0.0 | 1.1 | 0.0 | 1.8 | 0.0 |
| 259.0 | A″ | 0.0 | 0.0 | 0.0 | 0.8 | 0.0 | 0.0 |
| 261.0 | A″ | 0.0 | 0.0 | 0.0 | 0.6 | 0.0 | 2.2 |
| 262.0 | A′ | 13.0 | 17.2 | 0.5 | 0.0 | 14.0 | 0.0 |
| 269.2 | A′ | 1.4 | 0.6 | 0.0 | 0.0 | 0.2 | 0.0 |
| 272.3 | A″ | 0.0 | 0.0 | 0.0 | 1.1 | 0.0 | 0.5 |
| 273.3 | A′ | 0.5 | 2.5 | 0.3 | 0.0 | 0.9 | 0.0 |
| 277.2 | A″ | 0.0 | 0.0 | 0.0 | 0.2 | 0.0 | 0.4 |
| 279.3 | A′ | 0.0 | 1.0 | 1.5 | 0.0 | 2.6 | 0.0 |
| 283.0 | A″ | 0.0 | 0.0 | 0.0 | 5.7 | 0.0 | 1.1 |
| 288.0 | A″ | 0.0 | 0.0 | 0.0 | 0.0 | 0.0 | 0.2 |
| 293.5 | A′ | 4.4 | 0.3 | 2.3 | 0.0 | 1.3 | 0.0 |
| 296.5 | A′ | 2.9 | 0.0 | 0.6 | 0.0 | 7.4 | 0.0 |
| 302.8 | A′ | 0.7 | 0.3 | 0.3 | 0.0 | 0.8 | 0.0 |
| 306.9 | A″ | 0.0 | 0.0 | 0.0 | 42.0 | 0.0 | 8.8 |
| 312.3 | A′ | 21.9 | 0.7 | 21.4 | 0.0 | 43.2 | 0.0 |
| 313.8 | A″ | 0.0 | 0.0 | 0.0 | 4.9 | 0.0 | 0.2 |
| 324.6 | A′ | 20.1 | 20.6 | 0.6 | 0.0 | 4.7 | 0.0 |
| 326.9 | A″ | 0.0 | 0.0 | 0.0 | 15.0 | 0.0 | 0.7 |
| 347.0 | A″ | 0.0 | 0.0 | 0.0 | 0.9 | 0.0 | 4.0 |
| 352.0 | A′ | 3.4 | 1.1 | 0.3 | 0.0 | 0.0 | 0.0 |
| 367.4 | A′ | 3.0 | 3.7 | 0.2 | 0.0 | 0.6 | 0.0 |
| 372.4 | A″ | 0.0 | 0.0 | 0.0 | 5.8 | 0.0 | 1.3 |
| 380.5 | A′ | 0.5 | 0.3 | 0.5 | 0.0 | 1.8 | 0.0 |
| 383.8 | A″ | 0.0 | 0.0 | 0.0 | 0.1 | 0.0 | 1.7 |
| 395.2 | A′ | 0.0 | 0.5 | 0.1 | 0.0 | 0.4 | 0.0 |
| 396.1 | A″ | 0.0 | 0.0 | 0.0 | 0.4 | 0.0 | 0.0 |
| 401.8 | A′ | 11.0 | 2.2 | 1.7 | 0.0 | 0.0 | 0.0 |
| 402.4 | A″ | 0.0 | 0.0 | 0.0 | 0.1 | 0.0 | 0.0 |
| 404.2 | A′ | 3.4 | 2.3 | 0.7 | 0.0 | 0.0 | 0.0 |
| 407.4 | A″ | 0.0 | 0.0 | 0.0 | 3.0 | 0.0 | 0.7 |
| 411.4 | A″ | 0.0 | 0.0 | 0.0 | 8.8 | 0.0 | 0.0 |
| 412.2 | A′ | 11.8 | 0.8 | 1.3 | 0.0 | 1.8 | 0.0 |
| 417.1 | A″ | 0.0 | 0.0 | 0.0 | 0.0 | 0.0 | 0.3 |
| 425.3 | A′ | 7.7 | 0.1 | 0.0 | 0.0 | 2.9 | 0.0 |
| 462.7 | A′ | 0.4 | 8.5 | 0.3 | 0.0 | 0.0 | 0.0 |
| 462.8 | A″ | 0.0 | 0.0 | 0.0 | 1.2 | 0.0 | 2.2 |
| 471.4 | A′ | 0.5 | 0.0 | 0.1 | 0.0 | 0.3 | 0.0 |
| 479.1 | A″ | 0.0 | 0.0 | 0.0 | 0.6 | 0.0 | 5.6 |
| 480.4 | A′ | 0.1 | 0.2 | 0.4 | 0.0 | 1.2 | 0.0 |
| 484.9 | A″ | 0.0 | 0.0 | 0.0 | 0.1 | 0.0 | 0.1 |
| 487.2 | A′ | 5.9 | 0.4 | 6.4 | 0.0 | 0.1 | 0.0 |
| 492.1 | A″ | 0.0 | 0.0 | 0.0 | 0.3 | 0.0 | 0.1 |
| 493.2 | A′ | 3.0 | 0.2 | 0.6 | 0.0 | 2.5 | 0.0 |
| 503.1 | A″ | 0.0 | 0.0 | 0.0 | 0.1 | 0.0 | 1.1 |
| 507.3 | A″ | 0.0 | 0.0 | 0.0 | 0.3 | 0.0 | 0.6 |
| 508.0 | A′ | 0.0 | 0.2 | 0.4 | 0.0 | 0.0 | 0.0 |
| 509.2 | A′ | 1.3 | 2.2 | 1.9 | 0.0 | 0.5 | 0.0 |
| 539.0 | A″ | 0.0 | 0.0 | 0.0 | 0.0 | 0.0 | 0.0 |
| 564.9 | A′ | 0.8 | 1.3 | 0.8 | 0.0 | 0.0 | 0.0 |
| 584.5 | A″ | 0.0 | 0.0 | 0.0 | 0.0 | 0.0 | 3.5 |
| 588.2 | A′ | 10.7 | 6.7 | 6.1 | 0.0 | 0.2 | 0.0 |
| 611.1 | A″ | 0.0 | 0.0 | 0.0 | 0.4 | 0.0 | 0.9 |
| 614.2 | A′ | 74.1 | 55.9 | 72.7 | 0.0 | 0.1 | 0.0 |
| 628.9 | A″ | 0.0 | 0.0 | 0.0 | 0.2 | 0.0 | 0.4 |
| 630.2 | A″ | 0.0 | 0.0 | 0.0 | 1.3 | 0.0 | 0.2 |
| 633.5 | A′ | 68.6 | 68.4 | 100.0 | 0.0 | 0.1 | 0.0 |
| 660.9 | A″ | 0.0 | 0.0 | 0.0 | 0.0 | 0.0 | 0.1 |
| 663.9 | A′ | 35.9 | 47.3 | 38.4 | 0.0 | 0.0 | 0.0 |
| 714.0 | A′ | 0.0 | 1.1 | 0.0 | 0.0 | 0.0 | 0.0 |
| 730.1 | A″ | 0.0 | 0.0 | 0.0 | 0.0 | 0.0 | 0.1 |
| 730.6 | A′ | 0.0 | 0.1 | 0.0 | 0.0 | 0.0 | 0.0 |
| 763.8 | A″ | 0.0 | 0.0 | 0.0 | 0.1 | 0.0 | 0.0 |
| 764.7 | A′ | 0.5 | 3.0 | 1.2 | 0.0 | 0.2 | 0.0 |
| 777.3 | A″ | 0.0 | 0.0 | 0.0 | 0.0 | 0.0 | 0.9 |

The polar modes' values are for transverse waves, and a geometry that makes a longitudinal or an oblique wave would shift them.

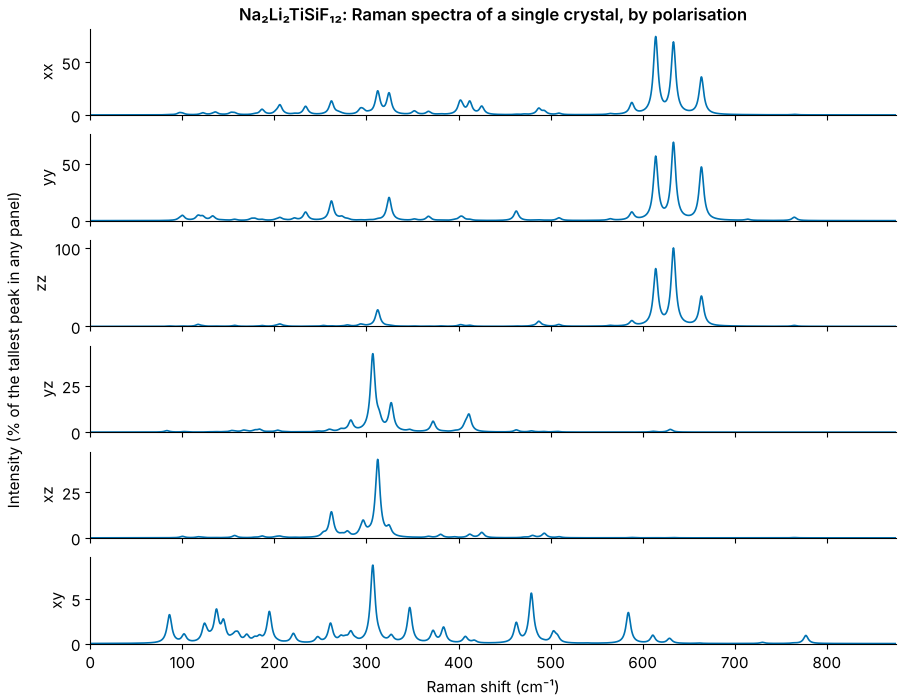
The Raman spectra of a single crystal of polymorph S40 of Na2Li2TiSiF12 at 532 nm and 300 K, with resonance left out. Each panel's two letters are the Cartesian axes along which the incoming and the scattered light are polarised, and each has its own scale. Lines are drawn 6 cm⁻¹ wide.
